# Fermi surface and conduction: CaNi5Sn3, polymorph S1

The bands are VASP's, in r²SCAN, with a Hubbard U where the polymorph has one.

CaNi5Sn3 is treated as an alloy, with no charges.

## Fermi surface and conduction of CaNi5Sn3 (S1)

The values are those of state S1, which stands for the polymorph.

The cell, in Å, is the one relaxed in r²SCAN+rVV10, with 18 atoms. Tensors are in its Cartesian frame.

```
    0.0000     0.0000     4.1997
    8.9611     0.0000     0.0000
   -4.4805     7.7605     0.0000
```

The density was found in r²SCAN without spin polarisation or U, in VASP, with plane waves to 500 eV on an 8×4×4 mesh. The levels were then calculated on a 16×10×10 mesh, at 126 distinct points, and BoltzTraP2's Fourier series carried them to a 125×63×63 one. All that took 2228 s on 16 CPUs (AMD EPYC). These are the levels of the 8 bands that come nearest to the Fermi level, in eV from VASP's value of it, at the 120 points where one is nearest.

| k | Band 140 | Band 141 | Band 142 | Band 143 | Band 144 | Band 145 | Band 146 | Band 147 |
| --- | --- | --- | --- | --- | --- | --- | --- | --- |
| (0.25, 0.3, 0.3) | −0.507 | −0.448 | 0.000 | 0.026 | 0.156 | 0.529 | 0.666 | 1.247 |
| (0.438, 0.4, 0.1) | −0.602 | −0.447 | −0.374 | −0.341 | −0.274 | 0.001 | 0.136 | 0.294 |
| (0.312, 0.3, 0.3) | −0.570 | −0.424 | −0.184 | −0.027 | −0.001 | 0.233 | 0.295 | 0.727 |
| (0.25, 0.1, 0.1) | −0.405 | −0.340 | −0.002 | 0.155 | 0.250 | 0.415 | 0.478 | 0.986 |
| (0.438, 0, 0) | −0.707 | −0.626 | −0.626 | −0.466 | −0.466 | −0.084 | −0.084 | 0.003 |
| (0.125, 0.3, 0.1) | −0.003 | 0.033 | 0.272 | 0.505 | 0.772 | 1.122 | 1.336 | 1.514 |
| (0.25, 0.3, 0.1) | −0.449 | −0.354 | 0.003 | 0.232 | 0.390 | 0.588 | 0.730 | 0.834 |
| (0.312, 0.3, 0.1) | −0.578 | −0.392 | −0.266 | −0.004 | 0.160 | 0.337 | 0.451 | 0.614 |
| (0.312, 0.3, 0.2) | −0.520 | −0.454 | −0.236 | −0.004 | 0.102 | 0.319 | 0.408 | 0.550 |
| (0.438, 0.1, 0.1) | −0.657 | −0.577 | −0.569 | −0.464 | −0.437 | −0.060 | −0.008 | 0.071 |
| (0.188, 0.3, 0.3) | −0.337 | −0.309 | −0.029 | −0.008 | 0.601 | 1.007 | 1.166 | 1.626 |
| (0.312, 0.4, 0.2) | −0.465 | −0.437 | −0.208 | 0.010 | 0.067 | 0.223 | 0.377 | 0.643 |
| (0.25, 0.2, 0) | −0.425 | −0.350 | −0.011 | 0.211 | 0.292 | 0.417 | 0.565 | 0.836 |
| (0.5, 0.3, 0.1) | −0.654 | −0.527 | −0.457 | −0.365 | −0.285 | −0.145 | 0.011 | 0.309 |
| (0.25, 0.2, 0.1) | −0.464 | −0.386 | 0.012 | 0.252 | 0.412 | 0.552 | 0.618 | 0.786 |
| (0.438, 0.3, 0.2) | −0.582 | −0.456 | −0.370 | −0.321 | −0.300 | 0.013 | 0.180 | 0.225 |
| (0.25, 0.4, 0.2) | −0.471 | −0.443 | −0.013 | 0.135 | 0.146 | 0.544 | 0.717 | 1.165 |
| (0.188, 0.1, 0.1) | −0.088 | −0.014 | 0.387 | 0.425 | 0.590 | 0.643 | 0.701 | 1.020 |
| (0.25, 0.3, 0) | −0.421 | −0.345 | −0.015 | 0.308 | 0.411 | 0.554 | 0.576 | 0.839 |
| (0.375, 0, 0) | −0.680 | −0.667 | −0.667 | −0.392 | −0.392 | 0.017 | 0.017 | 0.335 |
| (0.438, 0.2, 0) | −0.641 | −0.600 | −0.525 | −0.462 | −0.423 | −0.057 | 0.017 | 0.097 |
| (0.5, 0.1, 0.1) | −0.681 | −0.626 | −0.530 | −0.453 | −0.413 | −0.142 | −0.130 | −0.017 |
| (0.5, 0.3, 0.2) | −0.660 | −0.450 | −0.408 | −0.334 | −0.214 | −0.017 | 0.099 | 0.146 |
| (0.188, 0.1, 0) | 0.018 | 0.060 | 0.288 | 0.351 | 0.446 | 0.537 | 0.565 | 1.212 |
| (0.188, 0.4, 0.2) | −0.344 | −0.284 | −0.019 | 0.120 | 0.537 | 1.023 | 1.215 | 1.490 |
| (0, 0.4, 0.2) | −0.193 | 0.020 | 0.456 | 0.638 | 1.295 | 1.586 | 1.948 | 2.084 |
| (0.438, 0.2, 0.2) | −0.620 | −0.479 | −0.415 | −0.388 | −0.380 | −0.021 | 0.139 | 0.250 |
| (0.125, 0.2, 0.2) | 0.022 | 0.120 | 0.221 | 0.401 | 0.946 | 1.026 | 1.404 | 1.438 |
| (0.062, 0.4, 0.2) | −0.185 | 0.023 | 0.281 | 0.459 | 1.261 | 1.606 | 1.879 | 1.968 |
| (0, 0.3, 0.1) | 0.024 | 0.421 | 0.570 | 0.787 | 0.896 | 1.278 | 1.621 | 1.908 |
| (0.25, 0.3, 0.2) | −0.495 | −0.438 | 0.024 | 0.157 | 0.237 | 0.471 | 0.765 | 1.047 |
| (0.5, 0.2, 0.2) | −0.688 | −0.532 | −0.444 | −0.366 | −0.304 | −0.038 | −0.025 | 0.160 |
| (0.438, 0.1, 0) | −0.680 | −0.618 | −0.602 | −0.468 | −0.455 | −0.073 | −0.056 | 0.026 |
| (0.438, 0.3, 0.1) | −0.610 | −0.494 | −0.408 | −0.380 | −0.357 | −0.026 | 0.159 | 0.272 |
| (0.25, 0.4, 0.1) | −0.468 | −0.308 | −0.026 | 0.137 | 0.385 | 0.598 | 0.785 | 0.973 |
| (0.125, 0.3, 0.3) | −0.157 | −0.154 | 0.026 | 0.084 | 1.139 | 1.448 | 1.635 | 1.786 |
| (0.312, 0.2, 0.1) | −0.592 | −0.507 | −0.315 | −0.089 | 0.027 | 0.392 | 0.463 | 0.623 |
| (0.312, 0.3, 0) | −0.597 | −0.399 | −0.289 | −0.028 | 0.070 | 0.417 | 0.443 | 0.508 |
| (0.438, 0.3, 0.3) | −0.563 | −0.408 | −0.349 | −0.302 | −0.248 | 0.028 | 0.207 | 0.256 |
| (0.5, 0.4, 0.2) | −0.649 | −0.397 | −0.385 | −0.318 | −0.173 | −0.029 | 0.049 | 0.253 |
| (0.438, 0.5, 0) | −0.633 | −0.432 | −0.369 | −0.361 | −0.258 | −0.030 | 0.140 | 0.366 |
| (0.062, 0.3, 0.1) | 0.030 | 0.344 | 0.456 | 0.620 | 0.881 | 1.282 | 1.568 | 1.841 |
| (0.25, 0.1, 0) | −0.340 | −0.301 | −0.032 | 0.107 | 0.117 | 0.281 | 0.327 | 1.136 |
| (0.188, 0.2, 0) | −0.128 | −0.034 | 0.335 | 0.548 | 0.595 | 0.639 | 0.768 | 0.959 |
| (0.188, 0.4, 0.1) | −0.347 | −0.211 | 0.035 | 0.395 | 0.445 | 1.027 | 1.094 | 1.332 |
| (0.5, 0.2, 0) | −0.678 | −0.615 | −0.503 | −0.452 | −0.408 | −0.153 | −0.126 | 0.037 |
| (0.125, 0.3, 0.2) | −0.096 | −0.037 | 0.113 | 0.213 | 0.992 | 1.307 | 1.516 | 1.659 |
| (0.5, 0.3, 0.3) | −0.666 | −0.358 | −0.329 | −0.311 | −0.171 | −0.037 | 0.156 | 0.218 |
| (0.438, 0.4, 0) | −0.631 | −0.462 | −0.403 | −0.365 | −0.317 | −0.038 | 0.188 | 0.289 |
| (0.25, 0.2, 0.2) | −0.487 | −0.432 | 0.039 | 0.304 | 0.306 | 0.528 | 0.702 | 0.889 |
| (0.125, 0.4, 0) | −0.054 | −0.042 | 0.284 | 0.651 | 0.698 | 0.942 | 1.320 | 1.631 |
| (0.25, 0.4, 0) | −0.444 | −0.242 | −0.043 | 0.179 | 0.483 | 0.709 | 0.737 | 0.807 |
| (0.25, 0.5, 0) | −0.461 | −0.260 | −0.043 | 0.153 | 0.532 | 0.730 | 0.770 | 0.824 |
| (0.188, 0.5, 0) | −0.348 | −0.160 | 0.044 | 0.399 | 0.609 | 0.877 | 1.065 | 1.243 |
| (0.438, 0.2, 0.1) | −0.633 | −0.540 | −0.480 | −0.442 | −0.405 | −0.044 | 0.071 | 0.163 |
| (0.188, 0.3, 0.2) | −0.326 | −0.247 | 0.047 | 0.205 | 0.532 | 0.916 | 1.214 | 1.361 |
| (0.438, 0.3, 0) | −0.628 | −0.542 | −0.452 | −0.415 | −0.382 | −0.048 | 0.110 | 0.235 |
| (0.438, 0.4, 0.2) | −0.561 | −0.434 | −0.364 | −0.290 | −0.253 | 0.048 | 0.105 | 0.281 |
| (0.5, 0.3, 0) | −0.659 | −0.568 | −0.470 | −0.387 | −0.357 | −0.180 | −0.052 | 0.230 |
| (0.312, 0.2, 0.2) | −0.544 | −0.535 | −0.280 | −0.055 | 0.151 | 0.389 | 0.514 | 0.546 |
| (0.375, 0.1, 0) | −0.681 | −0.644 | −0.608 | −0.380 | −0.378 | 0.057 | 0.059 | 0.351 |
| (0.062, 0.4, 0) | −0.057 | 0.292 | 0.599 | 0.649 | 0.773 | 1.001 | 1.761 | 1.953 |
| (0.25, 0, 0) | −0.276 | −0.276 | −0.081 | 0.061 | 0.061 | 0.219 | 0.219 | 1.157 |
| (0, 0.4, 0) | −0.064 | 0.491 | 0.611 | 0.781 | 0.793 | 0.992 | 1.900 | 2.013 |
| (0.312, 0.4, 0.1) | −0.486 | −0.388 | −0.205 | 0.075 | 0.140 | 0.299 | 0.473 | 0.554 |
| (0, 0.3, 0.2) | −0.091 | 0.075 | 0.506 | 0.667 | 1.253 | 1.553 | 1.722 | 2.044 |
| (0.125, 0.4, 0.1) | −0.119 | −0.076 | 0.226 | 0.376 | 0.801 | 1.192 | 1.378 | 1.749 |
| (0.062, 0.3, 0.2) | −0.084 | 0.078 | 0.327 | 0.491 | 1.228 | 1.538 | 1.681 | 1.972 |
| (0.5, 0.1, 0) | −0.677 | −0.656 | −0.607 | −0.443 | −0.429 | −0.155 | −0.139 | −0.080 |
| (0.125, 0.3, 0) | 0.080 | 0.140 | 0.381 | 0.613 | 0.822 | 0.968 | 1.217 | 1.374 |
| (0.312, 0.2, 0) | −0.590 | −0.523 | −0.344 | −0.115 | −0.082 | 0.289 | 0.366 | 0.730 |
| (0.5, 0.4, 0) | −0.630 | −0.505 | −0.465 | −0.369 | −0.236 | −0.214 | 0.083 | 0.313 |
| (0.375, 0.5, 0) | −0.613 | −0.372 | −0.293 | −0.138 | −0.104 | 0.085 | 0.270 | 0.428 |
| (0.5, 0.2, 0.1) | −0.681 | −0.583 | −0.463 | −0.417 | −0.383 | −0.126 | −0.087 | 0.103 |
| (0.125, 0.4, 0.2) | −0.177 | −0.089 | 0.098 | 0.138 | 1.002 | 1.450 | 1.567 | 1.741 |
| (0.125, 0.5, 0) | −0.093 | −0.091 | 0.261 | 0.590 | 0.717 | 0.926 | 1.311 | 1.857 |
| (0.188, 0.4, 0) | −0.304 | −0.167 | 0.093 | 0.391 | 0.695 | 0.812 | 1.102 | 1.121 |
| (0.312, 0.4, 0) | −0.544 | −0.365 | −0.198 | 0.096 | 0.157 | 0.285 | 0.484 | 0.572 |
| (0.312, 0.5, 0) | −0.455 | −0.408 | −0.173 | 0.101 | 0.207 | 0.335 | 0.463 | 0.577 |
| (0.188, 0.2, 0.1) | −0.206 | −0.102 | 0.379 | 0.479 | 0.625 | 0.760 | 0.864 | 0.935 |
| (0.312, 0.1, 0.1) | −0.599 | −0.560 | −0.359 | −0.147 | −0.103 | 0.284 | 0.300 | 0.758 |
| (0.375, 0.1, 0.1) | −0.683 | −0.606 | −0.555 | −0.362 | −0.345 | 0.103 | 0.144 | 0.380 |
| (0.062, 0.5, 0) | −0.112 | 0.230 | 0.567 | 0.596 | 0.843 | 0.923 | 1.814 | 2.138 |
| (0.375, 0.4, 0.1) | −0.593 | −0.394 | −0.310 | −0.178 | −0.115 | 0.123 | 0.246 | 0.399 |
| (0.188, 0, 0) | 0.116 | 0.116 | 0.234 | 0.235 | 0.397 | 0.459 | 0.459 | 1.508 |
| (0.375, 0.2, 0.2) | −0.587 | −0.509 | −0.436 | −0.311 | −0.170 | 0.118 | 0.391 | 0.443 |
| (0.312, 0, 0) | −0.543 | −0.543 | −0.478 | −0.196 | −0.196 | 0.119 | 0.119 | 0.743 |
| (0.188, 0.3, 0) | −0.249 | −0.119 | 0.285 | 0.404 | 0.692 | 0.809 | 0.947 | 1.050 |
| (0.375, 0.3, 0.2) | −0.549 | −0.437 | −0.361 | −0.273 | −0.121 | 0.143 | 0.262 | 0.378 |
| (0, 0.5, 0) | −0.122 | 0.421 | 0.554 | 0.766 | 0.864 | 0.903 | 2.048 | 2.265 |
| (0.062, 0.4, 0.1) | −0.129 | 0.239 | 0.355 | 0.562 | 0.953 | 1.223 | 1.826 | 2.034 |
| (0, 0.2, 0.2) | 0.131 | 0.247 | 0.626 | 0.756 | 1.094 | 1.259 | 1.671 | 1.824 |
| (0.5, 0, 0) | −0.681 | −0.675 | −0.675 | −0.437 | −0.437 | −0.143 | −0.136 | −0.136 |
| (0.062, 0.2, 0.2) | 0.136 | 0.246 | 0.437 | 0.588 | 1.089 | 1.215 | 1.637 | 1.813 |
| (0.375, 0.2, 0) | −0.649 | −0.632 | −0.481 | −0.348 | −0.335 | 0.137 | 0.157 | 0.391 |
| (0, 0.4, 0.1) | −0.137 | 0.322 | 0.447 | 0.735 | 0.975 | 1.209 | 1.957 | 2.182 |
| (0.375, 0.2, 0.1) | −0.629 | −0.584 | −0.448 | −0.331 | −0.272 | 0.141 | 0.273 | 0.416 |
| (0.125, 0.2, 0.1) | 0.144 | 0.230 | 0.440 | 0.633 | 0.770 | 0.927 | 1.157 | 1.317 |
| (0.062, 0.3, 0.3) | −0.151 | −0.149 | 0.316 | 0.386 | 1.606 | 1.628 | 1.876 | 1.910 |
| (0.375, 0.4, 0) | −0.618 | −0.443 | −0.300 | −0.189 | −0.151 | 0.187 | 0.227 | 0.410 |
| (0.375, 0.3, 0.1) | −0.603 | −0.501 | −0.342 | −0.271 | −0.170 | 0.155 | 0.304 | 0.409 |
| (0, 0.3, 0.3) | −0.157 | −0.157 | 0.494 | 0.565 | 1.628 | 1.675 | 1.899 | 1.975 |
| (0, 0.3, 0) | 0.166 | 0.668 | 0.677 | 0.756 | 0.873 | 1.078 | 1.494 | 1.670 |
| (0.188, 0.3, 0.1) | −0.297 | −0.175 | 0.168 | 0.421 | 0.556 | 0.881 | 0.958 | 1.218 |
| (0.312, 0.1, 0) | −0.582 | −0.550 | −0.413 | −0.175 | −0.170 | 0.172 | 0.198 | 0.752 |
| (0.062, 0.3, 0) | 0.171 | 0.451 | 0.661 | 0.688 | 0.798 | 1.093 | 1.434 | 1.648 |
| (0.5, 0.4, 0.1) | −0.632 | −0.461 | −0.444 | −0.351 | −0.192 | −0.173 | 0.181 | 0.199 |
| (0.5, 0.5, 0) | −0.620 | −0.467 | −0.460 | −0.365 | −0.233 | −0.177 | 0.229 | 0.263 |
| (0.188, 0.2, 0.2) | −0.277 | −0.180 | 0.231 | 0.426 | 0.508 | 0.767 | 1.087 | 1.112 |
| (0.375, 0.4, 0.2) | −0.543 | −0.364 | −0.342 | −0.200 | −0.192 | 0.182 | 0.268 | 0.295 |
| (0.375, 0.3, 0) | −0.627 | −0.559 | −0.355 | −0.290 | −0.252 | 0.189 | 0.277 | 0.389 |
| (0.375, 0.3, 0.3) | −0.517 | −0.361 | −0.353 | −0.273 | −0.208 | 0.215 | 0.242 | 0.304 |
| (0.125, 0.2, 0) | 0.255 | 0.326 | 0.497 | 0.629 | 0.807 | 0.917 | 1.083 | 1.293 |
| (0.125, 0, 0) | 0.284 | 0.284 | 0.589 | 0.589 | 0.867 | 0.867 | 0.881 | 1.442 |
| (0.062, 0, 0) | 0.308 | 0.309 | 1.017 | 1.017 | 1.177 | 1.185 | 1.185 | 1.577 |
| (0.125, 0.1, 0.1) | 0.311 | 0.356 | 0.525 | 0.590 | 0.763 | 0.989 | 1.038 | 1.175 |
| (0, 0, 0) | 0.316 | 0.316 | 1.224 | 1.224 | 1.224 | 1.224 | 1.227 | 1.889 |
| (0, 0.2, 0.1) | 0.322 | 0.561 | 0.765 | 0.802 | 0.888 | 1.076 | 1.502 | 1.610 |
| (0.062, 0.2, 0.1) | 0.324 | 0.507 | 0.597 | 0.724 | 0.813 | 1.061 | 1.459 | 1.597 |
| (0.125, 0.1, 0) | 0.343 | 0.398 | 0.480 | 0.509 | 0.873 | 0.923 | 1.014 | 1.238 |

For the density VASP printed:

```
       N       E                     dE             d eps       ncg     rms          rms(c)
DAV:   1    -0.367472808107E+03   -0.36747E+03   -0.43402E+01 10976   0.354E+02    0.769E+01
DAV:   2    -0.523470912160E+03   -0.15600E+03   -0.44687E+02 11560   0.464E+02    0.874E+01
DAV:   3    -0.365100319699E+03    0.15837E+03   -0.45133E+02 10836   0.436E+02    0.475E+01
DAV:   4    -0.336248823491E+03    0.28851E+02   -0.12381E+02 11952   0.249E+02    0.335E+01
DAV:   5    -0.328831935409E+03    0.74169E+01   -0.33666E+01 12470   0.927E+01    0.299E+01
DAV:   6    -0.312717043563E+03    0.16115E+02   -0.31431E+01 12546   0.109E+02    0.196E+01
DAV:   7    -0.309077715338E+03    0.36393E+01   -0.12649E+01 12748   0.680E+01    0.135E+01
DAV:   8    -0.308486312654E+03    0.59140E+00   -0.38027E+00 12938   0.234E+01    0.118E+01
DAV:   9    -0.306610552671E+03    0.18758E+01   -0.17606E+00 13016   0.358E+01    0.734E+00
DAV:  10    -0.306072058100E+03    0.53849E+00   -0.26145E+00 13000   0.539E+01    0.495E+00
DAV:  11    -0.307001609791E+03   -0.92955E+00   -0.20131E+00 12976   0.230E+01    0.172E+01
DAV:  12    -0.306811243273E+03    0.19037E+00   -0.20007E-01 11680   0.662E+00    0.152E+01
DAV:  13    -0.306742586560E+03    0.68657E-01   -0.47297E-02 12104   0.260E+00    0.144E+01
DAV:  14    -0.306357002186E+03    0.38558E+00   -0.20760E-01  9912   0.846E+00    0.954E+00
DAV:  15    -0.306097638871E+03    0.25936E+00   -0.42102E-01 12464   0.104E+01    0.400E+00
DAV:  16    -0.306050207461E+03    0.47431E-01   -0.83882E-02 11856   0.589E+00    0.190E+00
DAV:  17    -0.306099417177E+03   -0.49210E-01   -0.27932E-02  8912   0.538E+00    0.346E+00
DAV:  18    -0.306038216729E+03    0.61200E-01   -0.54743E-02  8520   0.696E+00    0.120E+00
DAV:  19    -0.306035006858E+03    0.32099E-02   -0.59100E-02 11208   0.516E+00    0.392E-01
DAV:  20    -0.306034982487E+03    0.24370E-04   -0.10750E-02  9552   0.307E+00    0.260E-01
DAV:  21    -0.306035075872E+03   -0.93385E-04   -0.18247E-03  8128   0.660E-01    0.226E-01
DAV:  22    -0.306035146896E+03   -0.71023E-04   -0.34745E-04  6944   0.296E-01    0.255E-01
DAV:  23    -0.306035247158E+03   -0.10026E-03   -0.25044E-03  7224   0.191E+00    0.229E-01
DAV:  24    -0.306034949817E+03    0.29734E-03   -0.62146E-04  6312   0.519E-01    0.141E-01
DAV:  25    -0.306034781638E+03    0.16818E-03   -0.41330E-04  6336   0.651E-01    0.273E-02
DAV:  26    -0.306034799058E+03   -0.17420E-04   -0.45459E-05  4424   0.141E-01    0.222E-02
DAV:  27    -0.306034801945E+03   -0.28873E-05   -0.17189E-05  4184   0.994E-02
   1 F= -.30603480E+03 E0= -.30601194E+03  d E =-.457207E-01
```

### The Fermi surface

Counting the electrons on the fine mesh at 300 K puts the Fermi level −8 meV from VASP's. The sheets are:

| Band | Share of the zone filled | States per eV and cell | Speed (10⁶ m/s) | Width (eV) |
| --- | --- | --- | --- | --- |
| 140 | 0.832 | 1.16 | 0.46 | 1.22 |
| 141 | 0.738 | 1.06 | 0.51 | 1.34 |
| 142 | 0.519 | 1.85 | 0.33 | 1.90 |
| 143 | 0.386 | 1.18 | 0.44 | 1.69 |
| 144 | 0.343 | 0.895 | 0.51 | 2.09 |
| 145 | 0.129 | 1.82 | 0.25 | 1.89 |
| 146 | 0.044 | 0.772 | 0.31 | 2.19 |
| 147 | 0.011 | 0.306 | 0.26 | 2.40 |

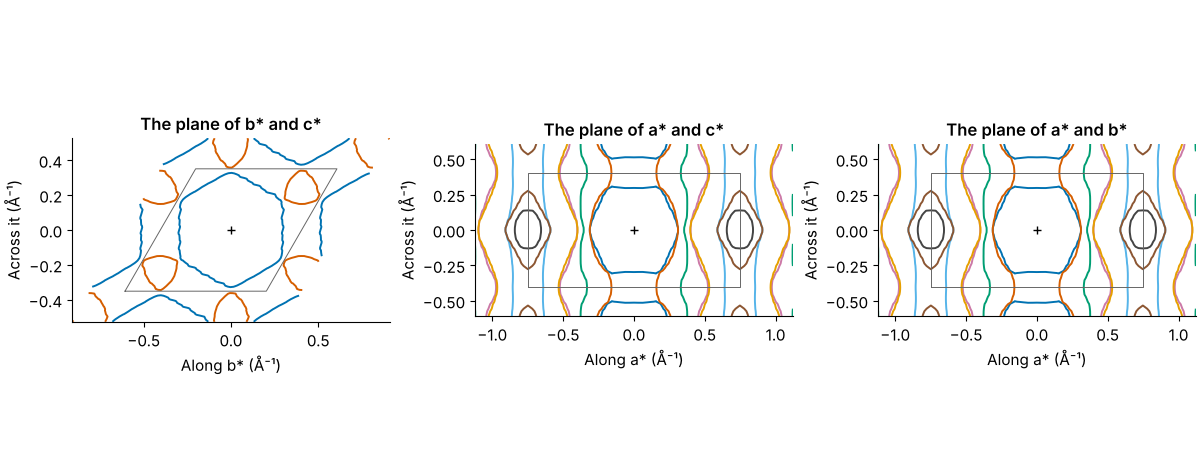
The Fermi surface of CaNi5Sn3 (S1), cut by three planes through Γ, which the cross marks. The grey outline is one cell of the reciprocal lattice, whose a*, b* and c* lie along the Cartesian directions (0.00, 0.00, 1.00), (0.87, 0.50, 0.00) and (0.00, 1.00, 0.00). Colours tell the bands apart.

### Conduction

With one time τ between collisions, σ/τ = e² ∑ vv (−∂f/∂E) over a unit volume. At 300 K, in 10¹⁹ S/(m s), it is:

```
   10.381     0.000     0.000
    0.000    10.381     0.000
    0.000     0.000    55.493
```

Each principal value gives a plasma energy ħ√(σ/τε₀). With one free path λ instead, σ/λ is the same sum with each term over its speed. In 10¹⁴ S/m² it is:

```
    2.708     0.000     0.000
    0.000     2.708     0.000
    0.000     0.000    12.207
```

8 bands cross the Fermi level, with 0.50 states per eV and atom and a root mean square speed of 0.39×10⁶ m/s. The unscreened plasma energies along the principal axes are 2.3, 2.3 and 5.2 eV. The product of the resistivity and the free path is 17×10⁻¹⁶ Ω m², the inverse of the mean σ/λ, which is for grains side by side.

| T (K) | Fermi level (meV) | States per eV and atom | σ/τ (S/(m s)) | σ/τ on the coarser mesh | S (μV/K) | S on the coarser mesh |
| --- | --- | --- | --- | --- | --- | --- |
| 300 | −8 | 0.503 | 2.54×10²⁰ | 2.31×10²⁰ | −8.3 | −10.6 |
| 600 | −11 | 0.492 | 2.53×10²⁰ | 2.28×10²⁰ | −18.4 | −21.4 |
| 900 | −14 | 0.497 | 2.50×10²⁰ | 2.26×10²⁰ | −27.3 | −29.3 |

### Limits

Two bands touch within 0.1 eV of the Fermi level. The Fourier series rounds that crossing, which tends to make the density of states too high and the speeds too low. A mesh twice as coarse, on the same density, changes the mean σ/τ by 9%, and a Fourier series smooths the places where bands cross. Spin–orbit coupling is left out. The time between collisions wasn't calculated, since that needs the coupling to phonons, so no resistivity is predicted. One time for all carriers often gives a metal's Seebeck coefficient the wrong sign.
